# Thermoelectric transport: Lu2Cr3I12F3, polymorph S2

The bands are VASP's, in r²SCAN, with a Hubbard U where the polymorph has one.

The nominal charges in Lu2Cr3I12F3 are Lu +3, Cr +3, I -1 and F -1.

## Thermoelectric transport in Lu2Cr3I12F3 (S2)

The values are those of state S2, which stands for the polymorph. The bands, and any rates of scattering, are those of the calculation of the carriers.

### From the bands alone

The Seebeck coefficient S is the mean entropy that a carrier takes with it, over its charge. It depends on how the time between collisions changes with energy, and not on its size, so with few carriers, all of one kind, the bands nearly settle it. Rigid bands are filled to each doping. Two simple models show how much it hangs on the scattering: one time for all carriers, and a rate in proportion to the density of states, as sound waves give. σ/τ is the conductivity for each second of that one time. A mean S is tr(σS)/tr σ, in which each direction counts by its conductivity, so off-diagonal terms can put it outside the three entries shown. The second model's rate can turn the sign of S, which is that model's doing and no prediction. Where heat excites about as many carriers as the doping gives, electrons and holes cancel in S, which then hangs on the gap and on the ratio of their times.

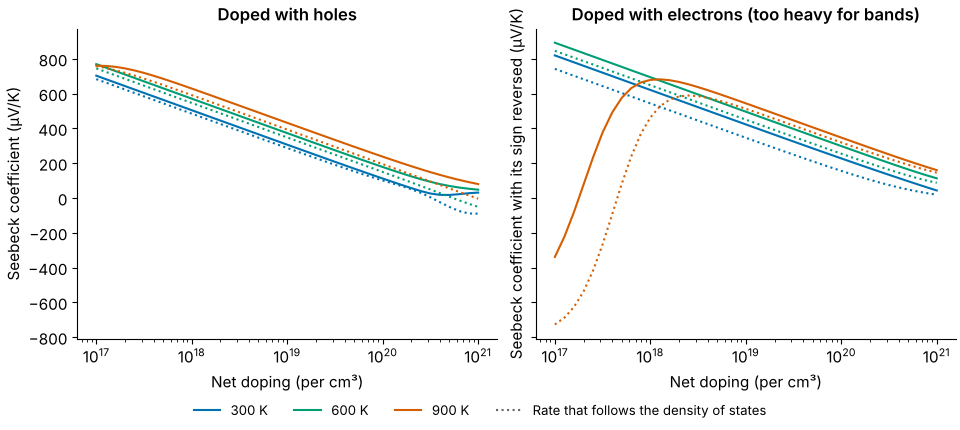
The Seebeck coefficient of Lu2Cr3I12F3 (S2) from its bands alone, for grains side by side. Solid lines give every carrier the same time between collisions, and dotted ones a rate of scattering in proportion to the density of states. Where the carriers are too heavy for bands, the values are only formal.

With holes, BoltzTraP2's sums give the following, with S in μV/K:

| T (K) | Net doping per cm³ | Fermi level into the band (eV) | S xx | S yy | S zz | Mean S | Mean S in the second model | σ/τ (S/(m s)) |
| --- | --- | --- | --- | --- | --- | --- | --- | --- |
| 300 | 10¹⁷ | −0.163 | +667 | +702 | +878 | +703 | +683 | 2.08×10¹⁵ |
| 300 | 3×10¹⁷ | −0.134 | +572 | +608 | +783 | +608 | +588 | 6.22×10¹⁵ |
| 300 | 10¹⁸ | −0.103 | +468 | +504 | +680 | +504 | +485 | 2.07×10¹⁶ |
| 300 | 3×10¹⁸ | −0.074 | +373 | +409 | +586 | +410 | +390 | 6.20×10¹⁶ |
| 300 | 10¹⁹ | −0.042 | +268 | +306 | +485 | +306 | +287 | 2.04×10¹⁷ |
| 300 | 3×10¹⁹ | −0.009 | +171 | +212 | +400 | +212 | +195 | 5.93×10¹⁷ |
| 300 | 10²⁰ | +0.037 | +57 | +110 | +329 | +112 | +101 | 1.74×10¹⁸ |
| 300 | 3×10²⁰ | +0.109 | +9 | +31 | +292 | +28 | +10 | 3.45×10¹⁸ |
| 300 | 10²¹ | +0.205 | +110 | +21 | +142 | +31 | −90 | 4.43×10¹⁸ |
| 600 | 10¹⁷ | −0.376 | +751 | +768 | +1040 | +769 | +745 | 1.31×10¹⁵ |
| 600 | 3×10¹⁷ | −0.320 | +656 | +673 | +945 | +675 | +650 | 3.93×10¹⁵ |
| 600 | 10¹⁸ | −0.257 | +553 | +569 | +841 | +571 | +546 | 1.31×10¹⁶ |
| 600 | 3×10¹⁸ | −0.200 | +458 | +475 | +746 | +476 | +452 | 3.91×10¹⁶ |
| 600 | 10¹⁹ | −0.137 | +355 | +371 | +642 | +373 | +348 | 1.29×10¹⁷ |
| 600 | 3×10¹⁹ | −0.077 | +263 | +277 | +545 | +279 | +253 | 3.75×10¹⁷ |
| 600 | 10²⁰ | −0.006 | +172 | +177 | +434 | +178 | +150 | 1.12×10¹⁸ |
| 600 | 3×10²⁰ | +0.072 | +133 | +96 | +320 | +96 | +53 | 2.50×10¹⁸ |
| 600 | 10²¹ | +0.178 | +132 | +39 | +182 | +48 | −51 | 4.10×10¹⁸ |
| 900 | 10¹⁷ | −0.604 | +704 | +764 | +503 | +760 | +758 | 1.03×10¹⁵ |
| 900 | 3×10¹⁷ | −0.536 | +732 | +721 | +817 | +722 | +690 | 2.43×10¹⁵ |
| 900 | 10¹⁸ | −0.445 | +653 | +627 | +814 | +629 | +591 | 7.76×10¹⁵ |
| 900 | 3×10¹⁸ | −0.360 | +561 | +534 | +729 | +535 | +497 | 2.31×10¹⁶ |
| 900 | 10¹⁹ | −0.266 | +458 | +430 | +626 | +432 | +393 | 7.65×10¹⁶ |
| 900 | 3×10¹⁹ | −0.180 | +367 | +336 | +531 | +338 | +298 | 2.25×10¹⁷ |
| 900 | 10²⁰ | −0.082 | +273 | +236 | +424 | +237 | +195 | 6.94×10¹⁷ |
| 900 | 3×10²⁰ | +0.016 | +206 | +150 | +321 | +152 | +99 | 1.71×10¹⁸ |
| 900 | 10²¹ | +0.140 | +151 | +71 | +200 | +80 | −4 | 3.46×10¹⁸ |

With four different tenths of the k-points left out of the fit, the mean S at 300 K and 10¹⁹ holes per cm³ is +305.6, +306.1, +306.0 and +306.1.

With electrons, which are too heavy for band transport, so that these are formal values, BoltzTraP2's sums give the following, with S in μV/K:

| T (K) | Net doping per cm³ | Fermi level into the band (eV) | S xx | S yy | S zz | Mean S | Mean S in the second model | σ/τ (S/(m s)) |
| --- | --- | --- | --- | --- | --- | --- | --- | --- |
| 300 | 10¹⁷ | −0.197 | −828 | −831 | −808 | −819 | −742 | 2.32×10¹⁴ |
| 300 | 3×10¹⁷ | −0.168 | −733 | −736 | −713 | −725 | −647 | 6.96×10¹⁴ |
| 300 | 10¹⁸ | −0.137 | −630 | −633 | −610 | −621 | −544 | 2.32×10¹⁵ |
| 300 | 3×10¹⁸ | −0.109 | −535 | −538 | −515 | −526 | −449 | 6.94×10¹⁵ |
| 300 | 10¹⁹ | −0.077 | −432 | −435 | −411 | −423 | −346 | 2.29×10¹⁶ |
| 300 | 3×10¹⁹ | −0.048 | −338 | −341 | −317 | −329 | −253 | 6.73×10¹⁶ |
| 300 | 10²⁰ | −0.015 | −237 | −240 | −215 | −227 | −156 | 2.08×10¹⁷ |
| 300 | 3×10²⁰ | +0.018 | −149 | −151 | −122 | −137 | −77 | 5.21×10¹⁷ |
| 300 | 10²¹ | +0.070 | −51 | −55 | −29 | −43 | −19 | 1.04×10¹⁸ |
| 600 | 10¹⁷ | −0.454 | −895 | −918 | −872 | −892 | −845 | 1.17×10¹⁴ |
| 600 | 3×10¹⁷ | −0.397 | −800 | −824 | −778 | −798 | −752 | 3.51×10¹⁴ |
| 600 | 10¹⁸ | −0.335 | −696 | −720 | −674 | −694 | −648 | 1.17×10¹⁵ |
| 600 | 3×10¹⁸ | −0.278 | −602 | −626 | −579 | −600 | −554 | 3.51×10¹⁵ |
| 600 | 10¹⁹ | −0.216 | −498 | −522 | −476 | −496 | −450 | 1.16×10¹⁶ |
| 600 | 3×10¹⁹ | −0.158 | −403 | −428 | −381 | −401 | −356 | 3.46×10¹⁶ |
| 600 | 10²⁰ | −0.094 | −300 | −325 | −277 | −298 | −255 | 1.12×10¹⁷ |
| 600 | 3×10²⁰ | −0.032 | −206 | −235 | −183 | −206 | −166 | 3.07×10¹⁷ |
| 600 | 10²¹ | +0.049 | −106 | −150 | −82 | −113 | −87 | 7.79×10¹⁷ |
| 900 | 10¹⁷ | −0.705 | −52 | +486 | −600 | +339 | +727 | 3.41×10¹⁴ |
| 900 | 3×10¹⁷ | −0.636 | −536 | −106 | −753 | −345 | +303 | 3.59×10¹⁴ |
| 900 | 10¹⁸ | −0.546 | −692 | −652 | −703 | −679 | −463 | 8.72×10¹⁴ |
| 900 | 3×10¹⁸ | −0.461 | −634 | −671 | −614 | −641 | −587 | 2.53×10¹⁵ |
| 900 | 10¹⁹ | −0.367 | −534 | −582 | −511 | −544 | −512 | 8.37×10¹⁵ |
| 900 | 3×10¹⁹ | −0.282 | −440 | −489 | −416 | −450 | −421 | 2.50×10¹⁶ |
| 900 | 10²⁰ | −0.187 | −336 | −386 | −312 | −347 | −319 | 8.17×10¹⁶ |
| 900 | 3×10²⁰ | −0.096 | −242 | −295 | −218 | −255 | −230 | 2.33×10¹⁷ |
| 900 | 10²¹ | +0.015 | −140 | −202 | −115 | −160 | −145 | 6.67×10¹⁷ |

With four different tenths of the k-points left out of the fit, the mean S at 300 K and 10¹⁹ electrons per cm³ is −421.8, −422.4, −421.5 and −422.9.

### Limits

The error bar on a Seebeck coefficient from the bands alone is its largest change when a tenth of the k-points is left out of the fit. That covers the sampling alone, and not the functional or the model. Along (0.92, −0.38, 0.00) and (0.00, 0.00, 1.00) the holes' mass is over 3, so their motion that way would be by hopping, and band transport's values along it aren't to be believed. Two of the electrons' bands meet within 0.1 eV of the edge. The series rounds such a crossing, which can move the mass by more than its error bar. Spin–orbit coupling is left out of S2, though heavy elements make up much of a band edge in the run that relaxed the cell, so that side's mass is uncertain. U − J is 2 eV on Cr d, as fixed by matching HSE06's moment in this compound. The moments were started parallel, as in the lowest of the calculated orders that fit this cell, and the cell ended with 18.0 μB. That state is kept at every temperature. That parts the two spins' edges by 180 meV for holes and over 1.2 eV for electrons. Once heat disorders the moments both spins would count alike, which can double a band's effective density of states and add up to (k/e) ln 2 to the size of its Seebeck coefficient. Any open shell's filling is the one in which the run settled, and wasn't compared with others. No power factor is given. Moments that heat has disordered would scatter the carriers and change their bands, which this calculation leaves out. The electrons are so heavy that they may hop, and the Seebeck coefficient of a band then doesn't apply. The bands are taken as rigid, and as they are at 0 K. Whether the crystal can be doped so far, or survives these temperatures, isn't decided here.
